# Isotope shifts of the vibrations: PtPb3Cl10, polymorph S6

The nominal charges in PtPb3Cl10 are Pt +4, Pb +2 and Cl -1.

The modes are from r²SCAN+rVV10, in our DFT code.

Changing an isotope changes the masses and leaves the force constants alone, so the shifts show which atoms each line belongs to. The dynamical matrix was built again from the force constants that were calculated for the vibrations at Γ, with each of the elements below in turn given another mass, and modes were paired by the overlap of their eigenvectors. A star marks a pair whose squared overlap is under 0.7, where the new mass mixes neighbouring modes and the shift means little. The masses are physical constants.

| Element | Usual mass (amu) | Substituted mass (amu) |
| --- | --- | --- |
| Cl | 35.450 | 36.966 |

| cm⁻¹ | Symmetry | Cl's share (%), and shift with ³⁷Cl (cm⁻¹) |
| --- | --- | --- |
| 29.9 | A′ | 21, -0.14 |
| 30.1 | A″ | 16, -0.10 |
| 30.6 | A′ | 27, -0.18 |
| 32.3 | A″ | 32, -0.22 |
| 34.2 | A″ | 14, -0.10 |
| 34.4 | A′ | 35, -0.26 |
| 37.1 | A′ | 37, -0.28 |
| 38.2 | A″ | 31, -0.25 |
| 38.7 | A′ | 16, -0.13 |
| 44.0 | A″ | 35, -0.34 |
| 46.4 | A″ | 49, -0.45 |
| 48.6 | A′ | 44, -0.44 |
| 51.8 | A′ | 34, -0.38 |
| 53.5 | A″ | 24, -0.28 |
| 54.8 | A′ | 26, -0.30 |
| 55.2 | A″ | 54, -0.62 |
| 59.9 | A′ | 44, -0.56 |
| 62.7 | A″ | 50, -0.71 |
| 63.7 | A″ | 57, -0.69 |
| 64.5 | A′ | 58, -0.76 |
| 69.4 | A″ | 43, -0.61 |
| 70.8 | A′ | 39, -0.58 |
| 79.4 | A′ | 46, -0.98 |
| 80.2 | A″ | 64, -1.10 |
| 80.5 | A′ | 58, -0.77 |
| 84.7 | A″ | 54, -0.94 |
| 92.9 | A′ | 81, -1.55 |
| 94.1 | A″ | 62, -1.34 |
| 95.2 | A′ | 87, -1.71 |
| 96.0 | A″ | 65, -1.22 |
| 101.1 | A″ | 44, -0.86 |
| 105.1 | A′ | 86, -1.85 |
| 106.8 | A″ | 81, -1.78 |
| 113.3 | A″ | 81, -1.88 |
| 113.8 | A′ | 90, -2.13 |
| 123.7 | A″ | 93, -2.37 |
| 124.8 | A′ | 94, -2.44 |
| 131.2 | A′ | 93, -2.52 |
| 131.2 | A″ | 95, -2.58 |
| 135.4 | A′ | 96, -2.69 |
| 141.8 | A″ | 94, -2.76 |
| 143.5 | A′ | 97, -2.88 |
| 145.3 | A″ | 94, -2.82 |
| 148.8 | A′ | 94, -2.90 |
| 149.5 | A″ | 96, -2.98 |
| 152.1 | A′ | 96, -3.02 |
| 154.3 | A″ | 98, -3.13 |
| 156.2 | A′ | 93, -3.00 |
| 160.0 | A′ | 98, -3.24 |
| 160.7 | A″ | 98, -3.26 |
| 163.3 | A″ | 95, -3.22 |
| 169.5 | A′ | 94, -3.30 |
| 173.0 | A′ | 96, -3.44 |
| 173.6 | A″ | 96, -3.45 |
| 178.2 | A″ | 93, -3.46 |
| 178.2 | A′ | 89, -3.30 |
| 182.7 | A″ | 83, -3.15 |
| 185.1 | A″ | 88, -3.35 |
| 187.0 | A′ | 94, -3.64 |
| 188.6 | A′ | 93, -3.63 |
| 192.1 | A′ | 87, -3.45 |
| 196.1 | A″ | 93, -3.76 |
| 201.7 | A′ | 88, -3.66 |
| 202.8 | A″ | 95, -4.00 |
| 203.0 | A″ | 89, -3.74 |
| 217.6 | A′ | 94, -4.25 |
| 220.9 | A′ | 98, -4.47 |
| 225.7 | A″ | 98, -4.56 |
| 237.8 | A″ | 99, -4.88 |
| 299.5 | A′ | 90, -5.59 |
| 300.9 | A″ | 88, -5.50 |
| 309.5 | A′ | 92, -5.91 |
| 310.4 | A″ | 94, -6.05 |
| 316.4 | A″ | 80, -5.24 |
| 317.8 | A′ | 80, -5.26 |
| 329.5 | A′ | 82, -5.58 |
| 330.2 | A″ | 80, -5.40 |
| 332.6 | A′ | 81, -5.53 |
| 336.5 | A″ | 84, -5.83 |
| 342.2 | A″ | 94, -6.61 |
| 346.7 | A′ | 93, -6.69 |

For a small change of mass, or a mode that the element dominates, and unless the mode mixes with a near one of its own symmetry, a shift is close to ω[√(1 − s(1 − m/m′)) − 1], where m and m′ are the two masses and s is the element's share of the kinetic energy. That is exact for a diatomic molecule, and for any mode to first order in the change of mass. For the mode at 347 cm⁻¹ (A′) with ³⁷Cl that is 346.7 × [√(1 − 0.935 × 0.0410) − 1] = -6.71 cm⁻¹, against -6.69 from the whole matrix. The shifts are harmonic, and leave out the change of volume and the disorder of a mixture of isotopes.

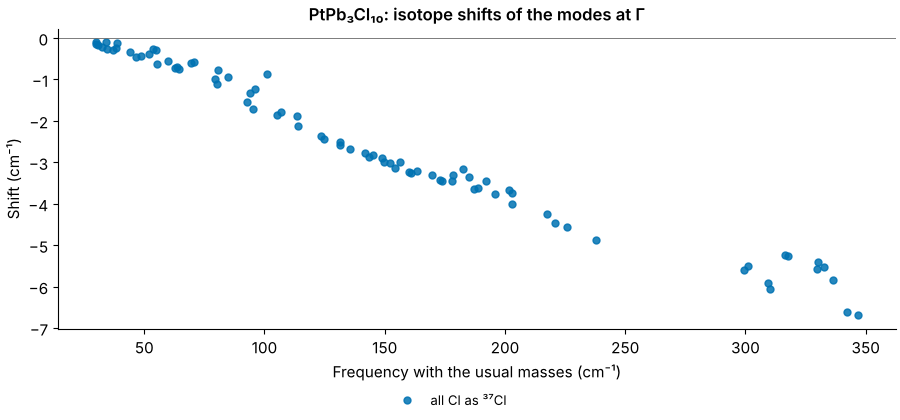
How far each real mode at Γ of polymorph S6 of PtPb3Cl10 moves when all atoms of one element are given another isotope's mass.
